# Growing a film: the amorphous limit and substrates: AlAg10B5Se6S8, polymorph F1

The nominal charges in AlAg10B5Se6S8 are Al +3, Ag +1, B +3, Se -2 and S -2.

Five copies of S1, of 120 atoms each, were melted in the learned potential at 2500 K, which is superheated and no melting point, and held there for 8 ps. Each liquid was relaxed as it stood, and also cooled from 1875 to 500 K at 43 K/ps and then relaxed.

To melt it, the crystal was expanded and heated in steps. The slowest element's mean square displacement in each step, as the median of the five, and then in each held liquid over its second half:
```
1200 K  0.49 Å²
1600 K  1.64 Å²
2000 K  5.89 Å²
2500 K  5.96 Å²
in the liquids: 13.3 9.9 8.1 14.3 4.9 Å²
```

Energies in meV/atom at 0 K. Strongest Bragg peak (S1 has 0.60; above 0.5 not counted as a glass). Share of the nominal anions bonded to another one.
```
melt  quench   E - E(S1)  V/V(S1)  Bragg peak  paired anions
   1  at once     +131.5     1.08        0.20           0.09
   2  at once     +139.9     1.11        0.23           0.11
   3  at once     +114.5     1.10        0.21           0.07
   4  at once     +137.4     1.13        0.20           0.07
   5  at once     +156.4     1.12        0.20           0.11
   1  cooled       +82.5     1.09        0.20           0.07
   2  cooled       +70.2     1.07        0.21           0.09
   3  cooled       +89.6     1.08        0.20           0.07
   4  cooled       +89.6     1.10        0.23           0.04
   5  cooled       +92.1     1.12        0.21           0.04
at once: 5 glasses, lowest +114.5, mean +135.9, standard deviation 15.1
cooled: 5 glasses, lowest +70.2, mean +84.8, standard deviation 8.9
```

The samples are small and were cooled in picoseconds, so a real amorphous film would lie lower, and the limit is an upper bound. The standard deviation is between melts, and leaves out the error of the potential. Only lattices were compared, with nothing calculated of the interface or of reactions at it. Matches in large cells often arise by chance. The glasses have more bonds between anions than the crystal, so they aren't quite the same compound in another arrangement.

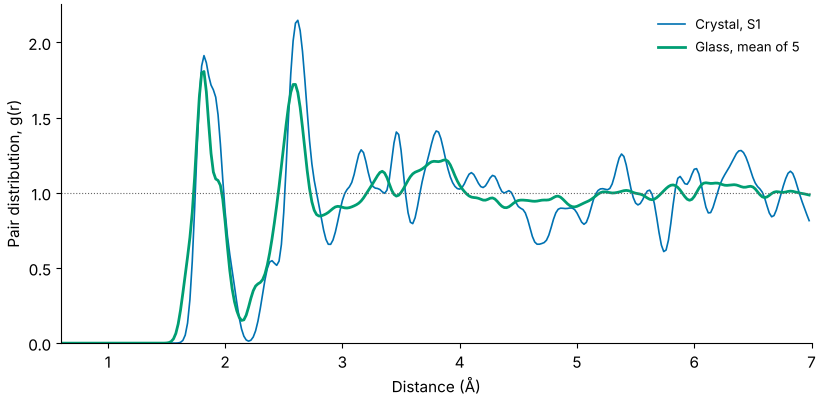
The pair distribution of all atoms in S1 and in the cooled glasses, broadened by 0.05 Å.

Each close polymorph's matches follow. Planes are indexed in the conventional cell on the first line, and a positive strain stretches the film.

```
F1: P1, a b c 7.453 8.259 10.678, angles 68.0 81.6 76.7, from DFT, at this ordering's positions with shared sites taken as one
substrate  face        film plane  cells, film:substrate  area (Å²)  film's strains (%)
Pt         (1 1 1)     (0 0 1)                       1:9       60.1  +2.64 -2.19
BaF2       (1 1 0)     (0 1 1)                       1:3       80.6  +2.18 -1.72
SiC        (0 0 0 1)   (1 0 0)                      1:10       81.8  +2.83 -2.69
AlN        (0 0 0 1)   (1 0 1)                      1:12      100.0  +2.54 -0.67
substrates that match: 4 of 29
```

```
F3: P1, a b c 7.253 8.205 10.940, angles 68.2 82.0 76.7, from DFT, at this ordering's positions with shared sites taken as one
substrate  face        film plane  cells, film:substrate  area (Å²)  film's strains (%)
AlN        (0 0 0 1)   (1 0 0)                      1:10       83.3  +2.69 -2.67
MgF2       (1 1 0)     (0 1 0)                       1:4       78.8  +2.99 -2.68
SiC        (0 0 0 1)   (1 0 1)                      1:12       98.2  +0.46 -0.91
substrates that match: 3 of 29
```

```
S49: P1, a b c 9.721 11.020 12.081, angles 70.4 82.2 78.2, from DFT
substrates that match: 0 of 29
```

```
F2: P1, a b c 8.226 12.324 12.729, angles 106.2 99.9 101.4, from DFT, at this ordering's positions with shared sites taken as one
substrate  face        film plane  cells, film:substrate  area (Å²)  film's strains (%)
AlN        (0 0 0 1)   (0 0 1)                      1:12      100.0  +0.92 -0.34
SiC        (0 0 0 1)   (0 0 1)                      1:12       98.2  +0.02 -1.22
substrates that match: 2 of 29
```

```
S124: P1, a b c 7.366 8.256 10.726, angles 70.1 87.9 74.6, from DFT
substrate  face        film plane  cells, film:substrate  area (Å²)  film's strains (%)
AlN        (0 0 0 1)   (1 0 0)                      1:10       83.3  +0.89 -0.83
Pt         (1 1 1)     (0 1 1)                      1:12       80.2  +1.21 -1.67
SiC        (0 0 0 1)   (1 0 0)                      1:10       81.8  -0.01 -1.71
MgO        (0 0 1)     (1 1 0)                      1:11       96.4  -0.36 -1.44
substrates that match: 4 of 29
```

```
S61: P1, a b c 8.234 12.371 12.653, angles 107.2 98.2 101.5, from DFT
substrate  face        film plane  cells, film:substrate  area (Å²)  film's strains (%)
AlN        (0 0 0 1)   (0 0 1)                      1:12      100.0  +0.68 -0.53
SiC        (0 0 0 1)   (0 0 1)                      1:12       98.2  -0.22 -1.41
substrates that match: 2 of 29
```

```
S149: P1, a b c 8.238 12.073 12.909, angles 107.5 99.8 100.6, from DFT
substrate  face        film plane  cells, film:substrate  area (Å²)  film's strains (%)
SiC        (0 0 0 1)   (0 0 1)                      1:12       98.2  +1.85 -1.37
AlN        (0 0 0 1)   (0 0 1)                      1:12      100.0  +2.76 -0.49
substrates that match: 2 of 29
```

```
S232: P1, a b c 7.263 8.182 10.963, angles 68.7 86.8 76.8, from DFT
substrate  face        film plane  cells, film:substrate  area (Å²)  film's strains (%)
AlN        (0 0 0 1)   (1 0 0)                      1:10       83.3  +2.27 -2.52
SiC        (0 0 0 1)   (1 0 -1)                     1:12       98.2  -0.12 -1.89
MgO        (0 0 1)     (1 1 0)                      1:11       96.4  -2.40 -2.78
substrates that match: 3 of 29
```

```
S150: P1, a b c 8.226 12.362 12.685, angles 107.7 100.0 100.9, from DFT
substrate  face        film plane  cells, film:substrate  area (Å²)  film's strains (%)
AlN        (0 0 0 1)   (0 0 1)                      1:12      100.0  +0.37 -0.24
SiC        (0 0 0 1)   (0 0 1)                      1:12       98.2  -0.52 -1.13
substrates that match: 2 of 29
```

Those substrates' conventional cells, in Å, as relaxed in r²SCAN+rVV10:
```
Pt       Fm-3m     3.929 3.929 3.929
BaF2     Fm-3m     6.166 6.166 6.166
SiC      P6_3mc    3.074 3.074 10.063
AlN      P6_3mc    3.101 3.101 4.969
MgF2     P4_2/mnm  4.595 4.595 3.030
MgO      Fm-3m     4.187 4.187 4.187
```
